# Raman spectra of a single crystal: RbCu2BO3, polymorph S3

The nominal charges in RbCu2BO3 are Rb +1, Cu +1, B +3 and O -2.

The modes are from r²SCAN+rVV10, and the response to a field from r²SCAN, in our DFT code.

A single crystal shows a mode's Raman tensor entry by entry. With the laser polarised along i and the analyser along j, a line's area goes as the square of the entry ij, summed over a degenerate mode's partners, times (ν₀ − ν)⁴ (n + 1)/ν, as in a powder. So turning the crystal sorts the lines by symmetry. The tensors are those calculated for the Raman spectrum, in the Cartesian axes of the relaxed cell, and are printed in its log.

The largest area is that of the mode at 59 cm⁻¹ (A) in the geometry zz, where the squared entry is 1.1888 Å⁴/amu. With that as 100, at 532 nm and 300 K, the areas are:

| cm⁻¹ | Symmetry | xx | yy | zz | yz | xz | xy |
| --- | --- | --- | --- | --- | --- | --- | --- |
| 26.0 | A | 33.6 | 0.2 | 0.7 | 0.0 | 0.0 | 0.0 |
| 35.9 | A | 3.5 | 0.5 | 45.3 | 0.0 | 0.0 | 0.0 |
| 43.1 | B3 | 0.0 | 0.0 | 0.0 | 0.2 | 0.0 | 0.0 |
| 44.1 | B1 | 0.0 | 0.0 | 0.0 | 0.0 | 0.0 | 2.8 |
| 51.0 | B2 | 0.0 | 0.0 | 0.0 | 0.0 | 0.7 | 0.0 |
| 55.3 | B2 | 0.0 | 0.0 | 0.0 | 0.0 | 9.8 | 0.0 |
| 58.3 | B1 | 0.0 | 0.0 | 0.0 | 0.0 | 0.0 | 5.2 |
| 59.2 | A | 7.8 | 0.0 | 100.0 | 0.0 | 0.0 | 0.0 |
| 60.7 | B3 | 0.0 | 0.0 | 0.0 | 0.0 | 0.0 | 0.0 |
| 62.7 | B2 | 0.0 | 0.0 | 0.0 | 0.0 | 0.5 | 0.0 |
| 65.4 | A | 11.1 | 0.3 | 50.2 | 0.0 | 0.0 | 0.0 |
| 73.4 | B1 | 0.0 | 0.0 | 0.0 | 0.0 | 0.0 | 1.1 |
| 79.2 | B2 | 0.0 | 0.0 | 0.0 | 0.0 | 1.5 | 0.0 |
| 85.4 | A | 8.6 | 0.2 | 1.8 | 0.0 | 0.0 | 0.0 |
| 89.2 | B3 | 0.0 | 0.0 | 0.0 | 0.1 | 0.0 | 0.0 |
| 103.5 | B1 | 0.0 | 0.0 | 0.0 | 0.0 | 0.0 | 0.1 |
| 109.9 | B3 | 0.0 | 0.0 | 0.0 | 0.0 | 0.0 | 0.0 |
| 111.6 | B2 | 0.0 | 0.0 | 0.0 | 0.0 | 0.2 | 0.0 |
| 111.8 | A | 0.1 | 1.2 | 10.6 | 0.0 | 0.0 | 0.0 |
| 117.0 | B1 | 0.0 | 0.0 | 0.0 | 0.0 | 0.0 | 1.6 |
| 120.0 | B3 | 0.0 | 0.0 | 0.0 | 31.2 | 0.0 | 0.0 |
| 120.8 | B2 | 0.0 | 0.0 | 0.0 | 0.0 | 0.1 | 0.0 |
| 121.3 | A | 1.4 | 0.0 | 15.6 | 0.0 | 0.0 | 0.0 |
| 127.7 | B3 | 0.0 | 0.0 | 0.0 | 0.6 | 0.0 | 0.0 |
| 128.3 | B1 | 0.0 | 0.0 | 0.0 | 0.0 | 0.0 | 1.8 |
| 129.2 | A | 0.9 | 0.4 | 0.0 | 0.0 | 0.0 | 0.0 |
| 130.1 | B2 | 0.0 | 0.0 | 0.0 | 0.0 | 0.0 | 0.0 |
| 130.5 | B1 | 0.0 | 0.0 | 0.0 | 0.0 | 0.0 | 0.0 |
| 141.8 | B2 | 0.0 | 0.0 | 0.0 | 0.0 | 1.5 | 0.0 |
| 150.1 | B2 | 0.0 | 0.0 | 0.0 | 0.0 | 0.9 | 0.0 |
| 151.0 | B1 | 0.0 | 0.0 | 0.0 | 0.0 | 0.0 | 0.7 |
| 168.4 | B3 | 0.0 | 0.0 | 0.0 | 0.1 | 0.0 | 0.0 |
| 169.7 | A | 0.6 | 0.0 | 0.3 | 0.0 | 0.0 | 0.0 |
| 170.9 | B1 | 0.0 | 0.0 | 0.0 | 0.0 | 0.0 | 0.1 |
| 186.4 | B2 | 0.0 | 0.0 | 0.0 | 0.0 | 2.1 | 0.0 |
| 189.0 | B1 | 0.0 | 0.0 | 0.0 | 0.0 | 0.0 | 1.5 |
| 191.4 | B2 | 0.0 | 0.0 | 0.0 | 0.0 | 0.1 | 0.0 |
| 205.9 | B3 | 0.0 | 0.0 | 0.0 | 0.2 | 0.0 | 0.0 |
| 215.3 | B1 | 0.0 | 0.0 | 0.0 | 0.0 | 0.0 | 0.2 |
| 224.4 | A | 0.8 | 3.2 | 0.1 | 0.0 | 0.0 | 0.0 |
| 227.3 | B2 | 0.0 | 0.0 | 0.0 | 0.0 | 1.7 | 0.0 |
| 237.8 | A | 5.1 | 0.0 | 2.4 | 0.0 | 0.0 | 0.0 |
| 238.6 | B3 | 0.0 | 0.0 | 0.0 | 0.8 | 0.0 | 0.0 |
| 265.8 | B3 | 0.0 | 0.0 | 0.0 | 0.0 | 0.0 | 0.0 |
| 282.5 | B1 | 0.0 | 0.0 | 0.0 | 0.0 | 0.0 | 0.1 |
| 310.0 | A | 0.2 | 0.0 | 3.9 | 0.0 | 0.0 | 0.0 |
| 334.7 | B3 | 0.0 | 0.0 | 0.0 | 1.0 | 0.0 | 0.0 |
| 373.3 | B3 | 0.0 | 0.0 | 0.0 | 0.8 | 0.0 | 0.0 |
| 389.4 | A | 1.9 | 4.6 | 3.5 | 0.0 | 0.0 | 0.0 |
| 394.4 | B1 | 0.0 | 0.0 | 0.0 | 0.0 | 0.0 | 0.0 |
| 397.6 | B2 | 0.0 | 0.0 | 0.0 | 0.0 | 0.2 | 0.0 |
| 461.5 | B1 | 0.0 | 0.0 | 0.0 | 0.0 | 0.0 | 0.0 |
| 469.2 | B2 | 0.0 | 0.0 | 0.0 | 0.0 | 0.0 | 0.0 |
| 486.5 | B3 | 0.0 | 0.0 | 0.0 | 0.4 | 0.0 | 0.0 |
| 503.2 | B1 | 0.0 | 0.0 | 0.0 | 0.0 | 0.0 | 0.0 |
| 585.6 | A | 0.1 | 1.0 | 1.4 | 0.0 | 0.0 | 0.0 |
| 591.4 | B2 | 0.0 | 0.0 | 0.0 | 0.0 | 0.0 | 0.0 |
| 653.1 | B3 | 0.0 | 0.0 | 0.0 | 0.0 | 0.0 | 0.0 |
| 659.6 | B1 | 0.0 | 0.0 | 0.0 | 0.0 | 0.0 | 0.2 |
| 669.9 | A | 0.1 | 0.3 | 0.1 | 0.0 | 0.0 | 0.0 |
| 679.6 | B3 | 0.0 | 0.0 | 0.0 | 0.3 | 0.0 | 0.0 |
| 683.8 | B2 | 0.0 | 0.0 | 0.0 | 0.0 | 0.1 | 0.0 |
| 687.8 | A | 0.3 | 1.1 | 0.1 | 0.0 | 0.0 | 0.0 |
| 711.8 | A | 0.1 | 2.1 | 0.3 | 0.0 | 0.0 | 0.0 |
| 715.8 | B1 | 0.0 | 0.0 | 0.0 | 0.0 | 0.0 | 0.0 |
| 718.6 | B2 | 0.0 | 0.0 | 0.0 | 0.0 | 0.0 | 0.0 |
| 732.7 | B2 | 0.0 | 0.0 | 0.0 | 0.0 | 0.0 | 0.0 |
| 741.9 | B3 | 0.0 | 0.0 | 0.0 | 0.5 | 0.0 | 0.0 |
| 754.3 | B1 | 0.0 | 0.0 | 0.0 | 0.0 | 0.0 | 0.0 |
| 977.4 | A | 0.1 | 0.1 | 1.0 | 0.0 | 0.0 | 0.0 |
| 982.5 | B3 | 0.0 | 0.0 | 0.0 | 0.1 | 0.0 | 0.0 |
| 985.6 | B2 | 0.0 | 0.0 | 0.0 | 0.0 | 0.0 | 0.0 |
| 991.5 | B1 | 0.0 | 0.0 | 0.0 | 0.0 | 0.0 | 0.3 |
| 1187.3 | B2 | 0.0 | 0.0 | 0.0 | 0.0 | 0.2 | 0.0 |
| 1203.3 | B1 | 0.0 | 0.0 | 0.0 | 0.0 | 0.0 | 0.4 |
| 1204.9 | A | 0.4 | 1.2 | 0.0 | 0.0 | 0.0 | 0.0 |
| 1232.5 | B3 | 0.0 | 0.0 | 0.0 | 0.1 | 0.0 | 0.0 |
| 1323.1 | B1 | 0.0 | 0.0 | 0.0 | 0.0 | 0.0 | 0.3 |
| 1336.4 | B2 | 0.0 | 0.0 | 0.0 | 0.0 | 0.1 | 0.0 |
| 1340.9 | A | 0.0 | 0.2 | 0.1 | 0.0 | 0.0 | 0.0 |
| 1373.8 | B3 | 0.0 | 0.0 | 0.0 | 0.0 | 0.0 | 0.0 |

The polar modes' values are for transverse waves, and a geometry that makes a longitudinal or an oblique wave would shift them.

The Raman tensors are static ones, which hold for a laser well below the crystal's electronic transitions. On its k-mesh, r²SCAN+rVV10 gives 1.85 eV for both the gap and the smallest direct gap. The r²SCAN run for the field gives a gap of 1.91 eV on its own mesh. HSE06 gives 3.04 eV, on the mesh of its run in a field. The laser's 2.33 eV lies within the range of these gaps, so the light may be absorbed, and the scattering may be resonant or nearly so.

These gaps are only a guide to where absorption starts, since semilocal functionals tend to make gaps too small, a k-mesh can miss the band edges, and excitons are left out. The modes' frequencies and symmetries don't depend on the laser, but the strengths are those of scattering far from resonance, and a spectrum measured with this laser may have different ones.

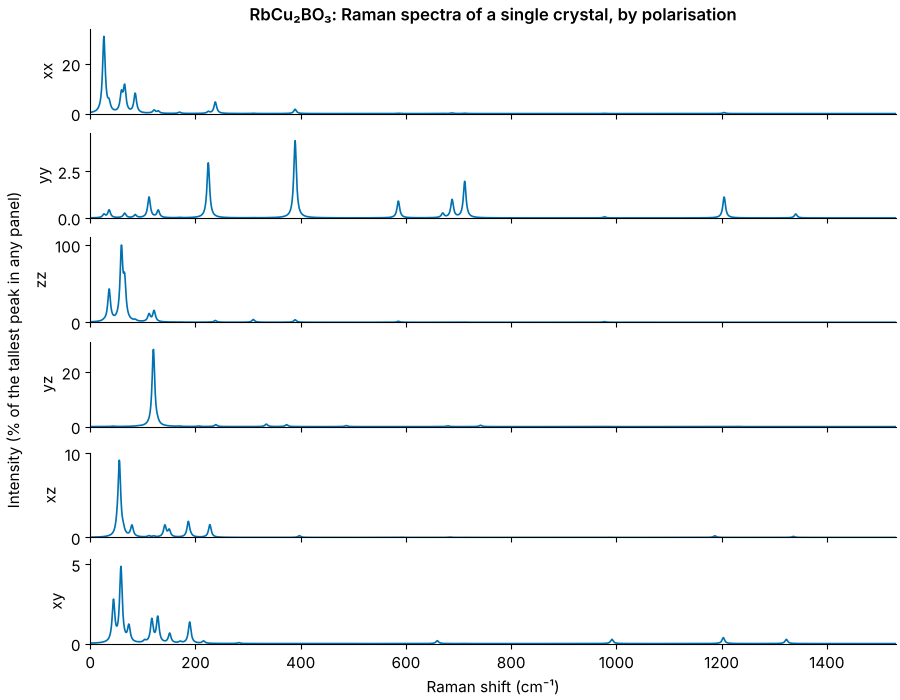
The Raman spectra of a single crystal of polymorph S3 of RbCu2BO3 at 532 nm and 300 K, with resonance left out. Each panel's two letters are the Cartesian axes along which the incoming and the scattered light are polarised, and each has its own scale. Lines are drawn 6 cm⁻¹ wide.
